# The search for the structures of TiMn2Se4O2

The nominal charges in TiMn2Se4O2 are Ti +4, Mn +4, Se -2 and O -2. A search relaxed 36703 starts, in cells of up to 63 atoms, and found 3806 distinct states, numbered from the lowest. These energies come from a learned interatomic potential, not from DFT, and are for static structures at zero pressure. They are in meV per atom above the lowest state. A structure is given by its space group, its conventional cell in Å and degrees, and one atom of each site, with its Wyckoff position and fractional coordinates. Wave vectors and meshes refer to the primitive cell that was calculated, which isn't always the one printed. An atom's neighbours are those within 1.2 times the distance of its nearest, with each distance scaled by the two atoms' covalent radii, and any within the sum of those radii.

## The course of the search

Of the states, 7 lie within 5 meV/atom of the lowest, 15 within 10, 152 within 25, 930 within 50 and 2437 within 100. After the first search, 3 more lineages each began from starts of their own, and then all were merged. Before the merger the first search ended at 0.0 meV/atom, and the others at +14.4, +6.9 and +8.3. No start reached the lowest state directly: it came from changing or reordering another, so a lower state may well exist. Within 50 meV/atom of it, starts reached 926 states, 605 of them only once and 60 twice. By the Chao1 estimate about 2995 more in that range were missed.

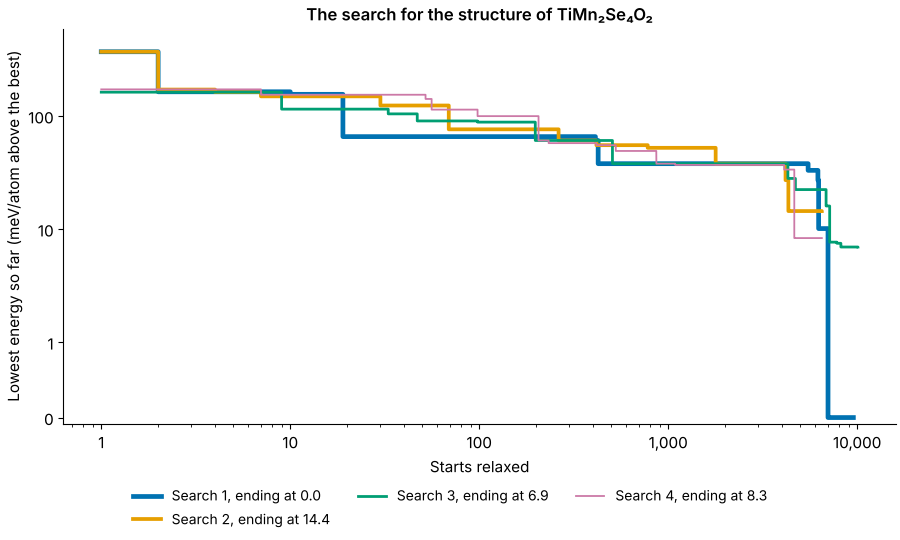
The lowest energy against the number of starts in 4 independent searches, which ended at 0.0, 14.4, 6.9 and 8.3 meV/atom above the lowest state. They were then merged, and 3,960 more starts, not shown, found nothing lower. The energy axis is linear up to 1 meV/atom and logarithmic above.

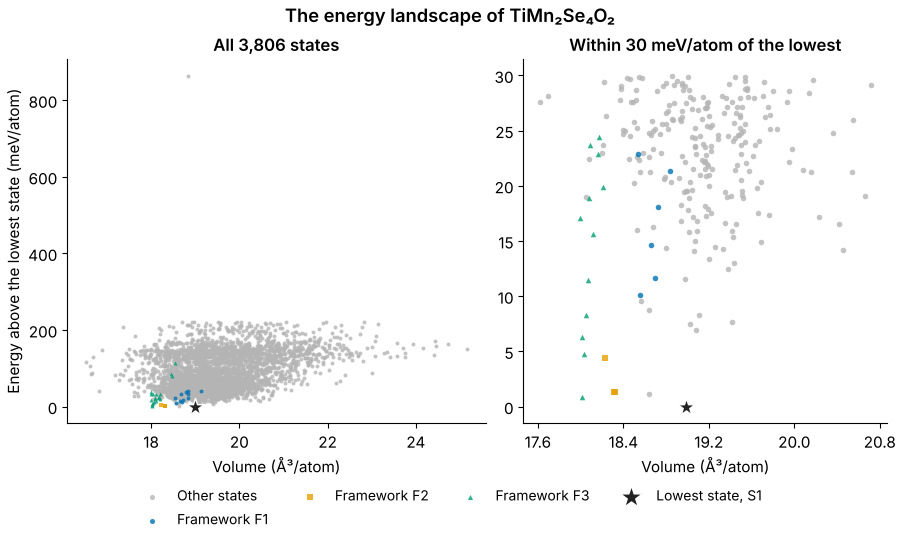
The energy and volume of the 3,806 states that the search relaxed fully, of which 251 lie within 30 meV/atom of the lowest. The lowest, S1, has space group P21 and 18.99 Å³/atom. Only the lower starts were followed to the end, so high states are under-counted. A framework's colour marks any state that loosely matches its geometry, in a cell of any size.

## The low-lying structures

S1, with 18 atoms in the cell that was calculated:
P21; a 7.131, b 5.183, c 9.429, α 90.0, β 101.3, γ 90.0
Ti 2a 0.914 0.042 0.595
Mn 2a 0.510 0.911 0.387
Mn 2a 0.751 0.035 0.998
Se 2a 0.061 0.835 0.160
Se 2a 0.427 0.211 0.850
Se 2a 0.252 0.206 0.230
Se 2a 0.226 0.854 0.779
O 2a 0.338 0.639 0.457
O 2a 0.071 0.282 0.530
Ti has 5 Se/O at 1.81–2.74 Å (uncounted ones from 2.81); Mn has 4 or 6 Se/O at 2.03–2.75 Å; Se–Se contacts of 2.35–2.37 Å.
Volume 18.99 Å³/atom. Energy 0.0 meV/atom.
By those neighbours, the Ti polyhedra share corners with one another and form chains; the Mn polyhedra share corners with one another and form a three-dimensional network. All the bonds between cations and anions together form a three-dimensional network.

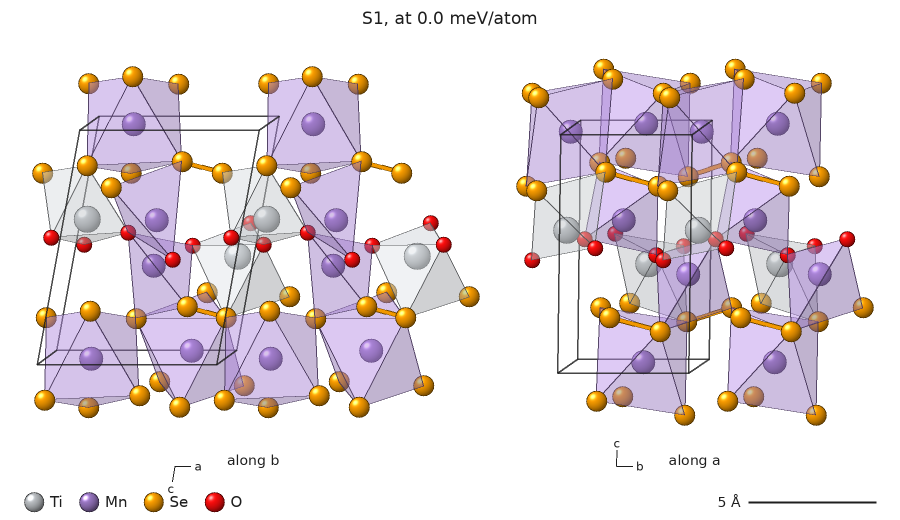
S1, at 0.0 meV/atom, seen along b (left) and along a (right), with its conventional cell outlined. Polyhedra are drawn round Ti and Mn.

S2, with 18 atoms in the cell that was calculated:
P21; a 6.980, b 5.170, c 9.150, α 90.0, β 101.0, γ 90.0
Ti 2a 0.402 0.027 0.594
Mn 2a 0.874 0.039 0.543
Mn 2a 0.240 0.023 0.991
Se 2a 0.562 0.835 0.171
Se 2a 0.931 0.233 0.825
Se 2a 0.778 0.194 0.231
Se 2a 0.711 0.877 0.799
O 2a 0.839 0.655 0.473
O 2a 0.587 0.209 0.511
Ti has 5 Se/O at 1.80–2.69 Å; Mn has 6 Se/O at 2.09–2.92 Å; Se–Se contacts of 2.38–2.39 Å.
Volume 18.01 Å³/atom. Energy +0.8 meV/atom.
By those neighbours, the Ti polyhedra share corners with one another and form chains; the Mn polyhedra share corners with one another and form a three-dimensional network. All the bonds between cations and anions together form a three-dimensional network.

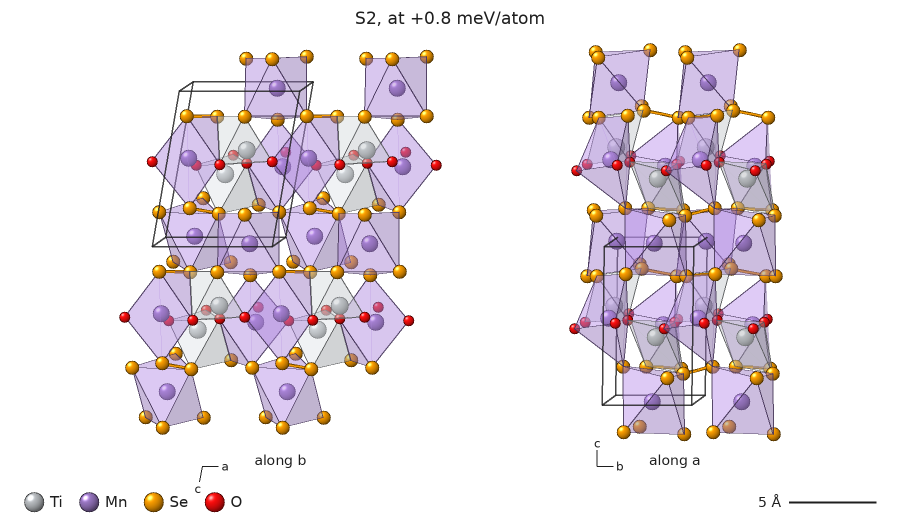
S2, at +0.8 meV/atom, seen along b (left) and along a (right), with its conventional cell outlined. Polyhedra are drawn round Ti and Mn.

S3, with 54 atoms in the cell that was calculated:
P1; a 5.176, b 7.062, c 27.584, α 93.5, β 90.0, γ 90.0
Ti 0.522 0.384 0.966
Ti 0.023 0.951 0.368
Ti 0.523 0.717 0.304
Ti 0.012 0.296 0.697
Ti 0.512 0.039 0.637
Ti 0.022 0.617 0.030
Mn 0.391 0.052 0.036
Mn 0.497 0.079 0.831
Mn 0.996 0.255 0.503
Mn 0.891 0.282 0.297
Mn 0.390 0.386 0.373
Mn 0.513 0.420 0.168
Mn 0.021 0.583 0.828
Mn 0.027 0.806 0.680
Mn 0.526 0.528 0.654
Mn 0.521 0.751 0.506
Mn 0.014 0.914 0.166
Mn 0.890 0.949 0.960
Se 0.315 0.674 0.112
Se 0.694 0.812 0.880
Se 0.686 0.845 0.089
Se 0.194 0.523 0.453
Se 0.336 0.631 0.903
Se 0.815 0.660 0.222
Se 0.836 0.704 0.431
Se 0.186 0.489 0.244
Se 0.309 0.006 0.450
Se 0.690 0.145 0.217
Se 0.679 0.178 0.427
Se 0.211 0.843 0.772
Se 0.333 0.965 0.241
Se 0.824 0.994 0.560
Se 0.861 0.057 0.764
Se 0.185 0.803 0.580
Se 0.324 0.341 0.774
Se 0.711 0.491 0.561
Se 0.685 0.531 0.753
Se 0.190 0.190 0.116
Se 0.361 0.278 0.570
Se 0.809 0.329 0.884
Se 0.833 0.369 0.093
Se 0.179 0.156 0.906
O 0.121 0.186 0.350
O 0.620 0.148 0.983
O 0.756 0.566 0.989
O 0.257 0.769 0.345
O 0.141 0.514 0.676
O 0.623 0.481 0.321
O 0.197 0.085 0.671
O 0.757 0.899 0.326
O 0.122 0.853 0.013
O 0.641 0.821 0.658
O 0.697 0.250 0.662
O 0.256 0.436 0.007
Ti has 5 or 6 Se/O at 1.81–2.79 Å (uncounted ones from 2.82); Mn has 4 or 6 Se/O at 2.03–2.96 Å (uncounted ones from 2.94); Se–Se contacts of 2.35–2.39 Å.
Volume 18.64 Å³/atom. Energy +1.2 meV/atom.
By those neighbours, the Ti polyhedra share corners with one another and form chains; the Mn polyhedra share corners with one another and form a three-dimensional network. All the bonds between cations and anions together form a three-dimensional network.

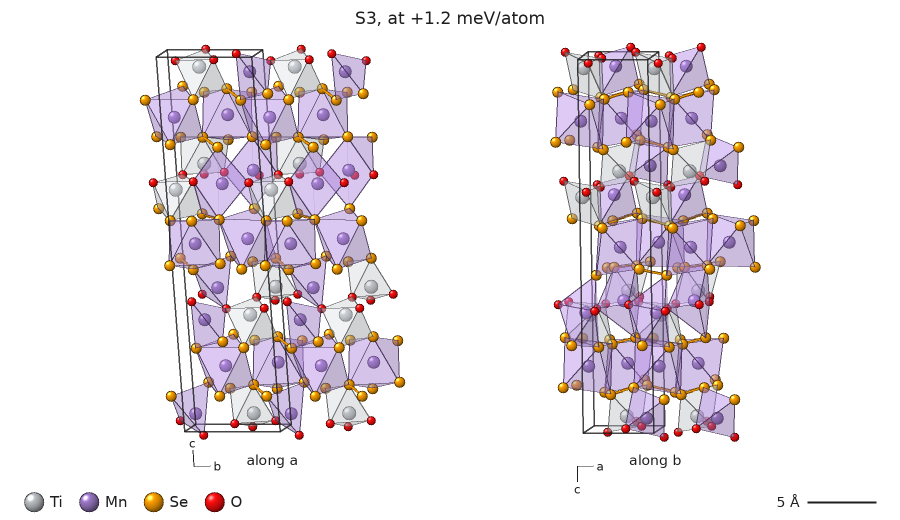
S3, at +1.2 meV/atom, seen along a (left) and along b (right), with its conventional cell outlined. Polyhedra are drawn round Ti and Mn.

S4, with 54 atoms in the cell that was calculated:
P21; a 7.014, b 5.173, c 27.314, α 90.0, β 93.6, γ 90.0
Ti 2a 0.384 0.979 0.967
Ti 2a 0.706 0.994 0.305
Ti 2a 0.963 0.494 0.366
Mn 2a 0.056 0.114 0.038
Mn 2a 0.079 0.008 0.831
Mn 2a 0.195 0.982 0.322
Mn 2a 0.419 0.985 0.173
Mn 2a 0.257 0.498 0.497
Mn 2a 0.474 0.481 0.349
Se 2a 0.672 0.194 0.116
Se 2a 0.811 0.811 0.881
Se 2a 0.847 0.825 0.093
Se 2a 0.629 0.168 0.903
Se 2a 0.005 0.186 0.444
Se 2a 0.158 0.793 0.228
Se 2a 0.200 0.828 0.424
Se 2a 0.511 0.290 0.442
Se 2a 0.945 0.145 0.237
Se 2a 0.661 0.681 0.228
Se 2a 0.723 0.644 0.434
Se 2a 0.468 0.320 0.248
O 2a 0.852 0.379 0.015
O 2a 0.568 0.749 0.991
O 2a 0.182 0.366 0.345
O 2a 0.487 0.866 0.327
O 2a 0.752 0.310 0.340
O 2a 0.918 0.810 0.332
Ti has 5 or 6 Se/O at 1.80–2.78 Å (uncounted ones from 2.81); Mn has 4 or 6 Se/O at 2.03–2.94 Å (uncounted ones from 2.89); Se–Se contacts of 2.35–2.39 Å.
Volume 18.32 Å³/atom. Energy +1.3 meV/atom.
By those neighbours, the Ti polyhedra share corners with one another and form chains; the Mn polyhedra share corners with one another and form a three-dimensional network. All the bonds between cations and anions together form a three-dimensional network.

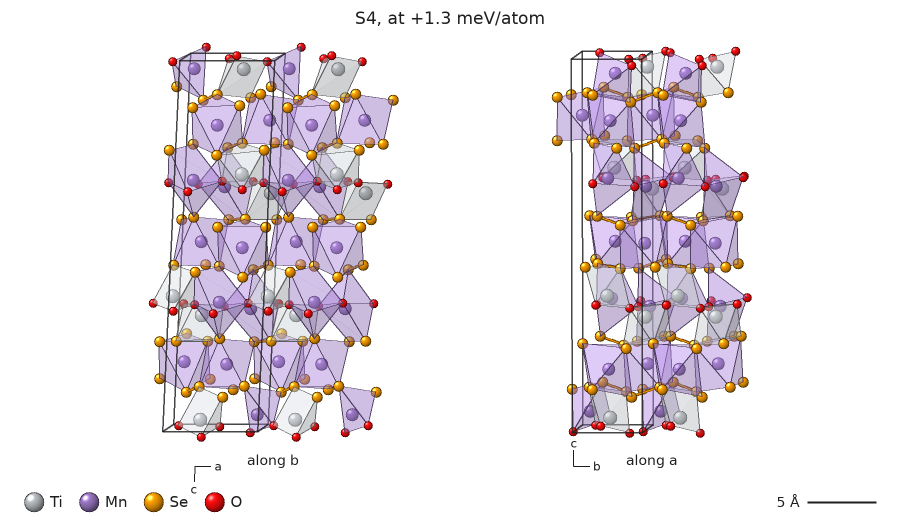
S4, at +1.3 meV/atom, seen along b (left) and along a (right), with its conventional cell outlined. Polyhedra are drawn round Ti and Mn.

S5, with 54 atoms in the cell that was calculated:
P21; a 7.015, b 5.175, c 27.309, α 90.0, β 93.6, γ 90.0
Ti 2a 0.116 0.038 0.533
Ti 2a 0.707 0.008 0.805
Ti 2a 0.964 0.507 0.866
Mn 2a 0.446 0.905 0.462
Mn 2a 0.076 0.028 0.329
Mn 2a 0.196 0.996 0.822
Mn 2a 0.415 0.006 0.672
Mn 2a 0.258 0.511 0.997
Mn 2a 0.475 0.495 0.849
Se 2a 0.683 0.204 0.619
Se 2a 0.822 0.824 0.384
Se 2a 0.872 0.852 0.597
Se 2a 0.652 0.197 0.407
Se 2a 0.005 0.200 0.944
Se 2a 0.162 0.809 0.729
Se 2a 0.200 0.841 0.924
Se 2a 0.511 0.303 0.942
Se 2a 0.949 0.161 0.738
Se 2a 0.658 0.698 0.727
Se 2a 0.723 0.657 0.934
Se 2a 0.469 0.335 0.747
O 2a 0.933 0.271 0.510
O 2a 0.649 0.640 0.486
O 2a 0.183 0.381 0.845
O 2a 0.489 0.880 0.827
O 2a 0.752 0.324 0.840
O 2a 0.918 0.823 0.831
Ti has 5 or 6 Se/O at 1.80–2.79 Å (uncounted ones from 2.81); Mn has 4 or 6 Se/O at 2.02–2.93 Å (uncounted ones from 2.90); Se–Se contacts of 2.35–2.39 Å.
Volume 18.32 Å³/atom. Energy +1.3 meV/atom.
By those neighbours, the Ti polyhedra share corners with one another and form chains; the Mn polyhedra share corners with one another and form a three-dimensional network. All the bonds between cations and anions together form a three-dimensional network.

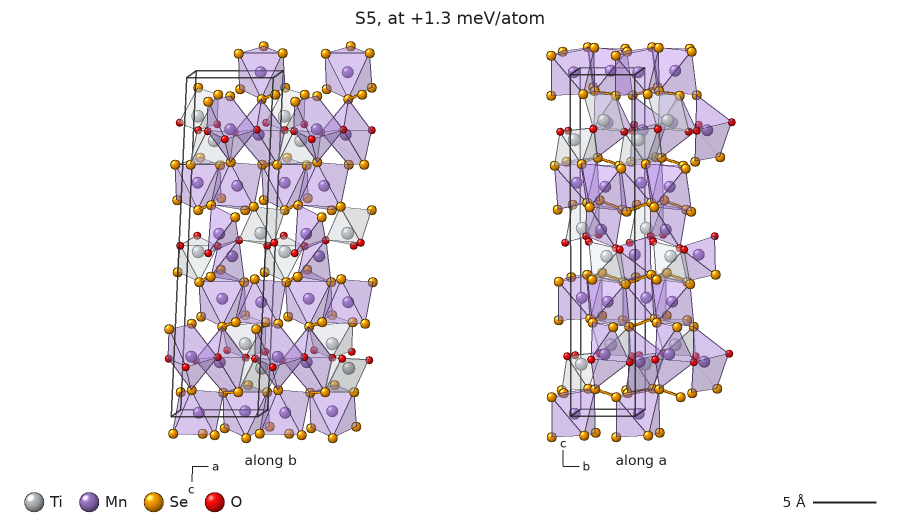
S5, at +1.3 meV/atom, seen along b (left) and along a (right), with its conventional cell outlined. Polyhedra are drawn round Ti and Mn.

S6, with 54 atoms in the cell that was calculated:
P1; a 5.174, b 6.962, c 27.361, α 87.1, β 89.9, γ 89.6
Ti 0.915 0.391 0.033
Ti 0.100 0.112 0.966
Ti 0.505 0.284 0.304
Ti 0.005 0.029 0.366
Ti 0.503 0.971 0.633
Ti 0.004 0.716 0.695
Mn 0.412 0.603 0.964
Mn 0.605 0.898 0.035
Mn 0.516 0.937 0.831
Mn 0.027 0.058 0.170
Mn 0.494 0.795 0.322
Mn 0.497 0.567 0.171
Mn 0.007 0.743 0.497
Mn 0.991 0.517 0.350
Mn 0.491 0.482 0.650
Mn 0.507 0.257 0.503
Mn 0.986 0.436 0.827
Mn 0.990 0.203 0.679
Se 0.700 0.298 0.118
Se 0.317 0.208 0.882
Se 0.336 0.120 0.096
Se 0.824 0.796 0.118
Se 0.685 0.381 0.904
Se 0.190 0.698 0.882
Se 0.173 0.604 0.093
Se 0.846 0.896 0.907
Se 0.695 0.992 0.443
Se 0.306 0.824 0.229
Se 0.338 0.795 0.424
Se 0.798 0.487 0.442
Se 0.657 0.039 0.237
Se 0.192 0.327 0.227
Se 0.153 0.273 0.434
Se 0.827 0.520 0.247
Se 0.685 0.676 0.772
Se 0.298 0.514 0.558
Se 0.326 0.481 0.753
Se 0.795 0.173 0.772
Se 0.654 0.725 0.566
Se 0.194 0.008 0.556
Se 0.153 0.962 0.762
Se 0.834 0.206 0.576
O 0.832 0.134 0.013
O 0.310 0.920 0.985
O 0.185 0.367 0.987
O 0.707 0.584 0.015
O 0.877 0.809 0.345
O 0.374 0.504 0.326
O 0.820 0.240 0.339
O 0.321 0.073 0.331
O 0.874 0.496 0.674
O 0.373 0.191 0.655
O 0.319 0.760 0.661
O 0.818 0.927 0.668
Ti has 5 or 6 Se/O at 1.77–2.80 Å (uncounted ones from 2.80); Mn has 5 or 6 Se/O at 2.06–2.94 Å; Ti–Ti contacts of 2.90 Å; Se–Se contacts of 2.36–2.39 Å.
Volume 18.23 Å³/atom. Energy +4.4 meV/atom.
By those neighbours, the Ti polyhedra share corners and edges with one another and form isolated groups and chains; the Mn polyhedra share corners and edges with one another and form a three-dimensional network. All the bonds between cations and anions together form a three-dimensional network.

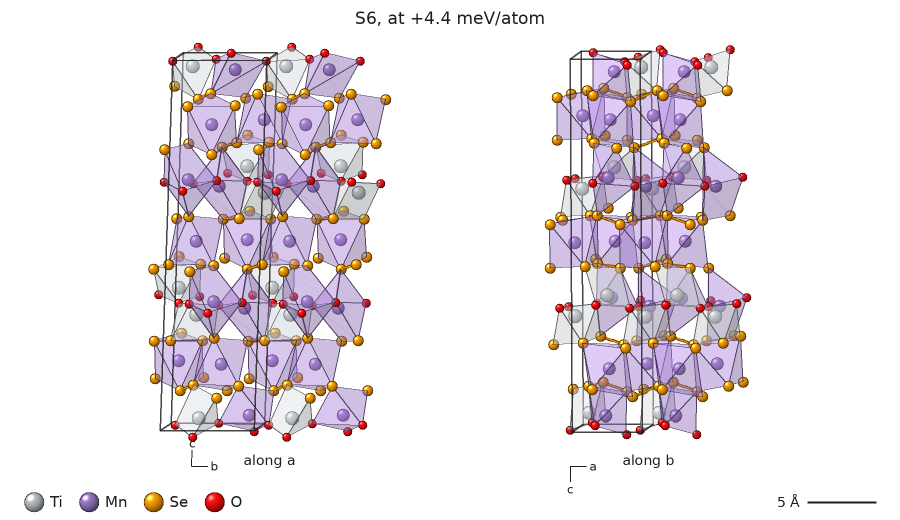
S6, at +4.4 meV/atom, seen along a (left) and along b (right), with its conventional cell outlined. Polyhedra are drawn round Ti and Mn.

S7, with 54 atoms in the cell that was calculated:
P1; a 5.178, b 6.964, c 27.055, α 93.5, β 90.1, γ 90.3
Ti 0.498 0.458 0.863
Ti 0.996 0.201 0.801
Ti 0.501 0.098 0.524
Ti 0.003 0.849 0.466
Ti 0.503 0.785 0.196
Ti 0.001 0.529 0.133
Mn 0.509 0.969 0.846
Mn 0.496 0.751 0.996
Mn 0.993 0.920 0.669
Mn 0.010 0.691 0.818
Mn 0.494 0.612 0.526
Mn 0.489 0.443 0.662
Mn 0.999 0.564 0.334
Mn 0.006 0.348 0.483
Mn 0.513 0.296 0.179
Mn 0.498 0.078 0.329
Mn 0.996 0.237 0.001
Mn 0.014 0.017 0.150
Se 0.305 0.166 0.723
Se 0.704 0.005 0.940
Se 0.660 0.964 0.742
Se 0.199 0.660 0.725
Se 0.350 0.217 0.931
Se 0.807 0.499 0.941
Se 0.852 0.437 0.730
Se 0.167 0.697 0.921
Se 0.318 0.812 0.389
Se 0.806 0.636 0.605
Se 0.677 0.614 0.408
Se 0.208 0.310 0.390
Se 0.347 0.911 0.600
Se 0.704 0.134 0.611
Se 0.856 0.092 0.397
Se 0.141 0.404 0.592
Se 0.309 0.488 0.055
Se 0.707 0.331 0.273
Se 0.667 0.291 0.075
Se 0.207 0.983 0.056
Se 0.353 0.544 0.264
Se 0.811 0.827 0.274
Se 0.852 0.769 0.065
Se 0.171 0.024 0.254
O 0.125 0.984 0.823
O 0.627 0.677 0.841
O 0.678 0.247 0.835
O 0.178 0.414 0.828
O 0.137 0.639 0.490
O 0.626 0.328 0.507
O 0.172 0.071 0.494
O 0.679 0.889 0.500
O 0.129 0.310 0.155
O 0.631 0.005 0.174
O 0.684 0.574 0.168
O 0.184 0.741 0.161
Ti has 5 or 6 Se/O at 1.79–2.76 Å (uncounted ones from 2.81); Mn has 6 Se/O at 2.08–3.04 Å; Se–Se contacts of 2.38–2.41 Å.
Volume 18.03 Å³/atom. Energy +4.8 meV/atom.
By those neighbours, the Ti polyhedra share corners with one another and form chains; the Mn polyhedra share corners and edges with one another and form a three-dimensional network. All the bonds between cations and anions together form a three-dimensional network.

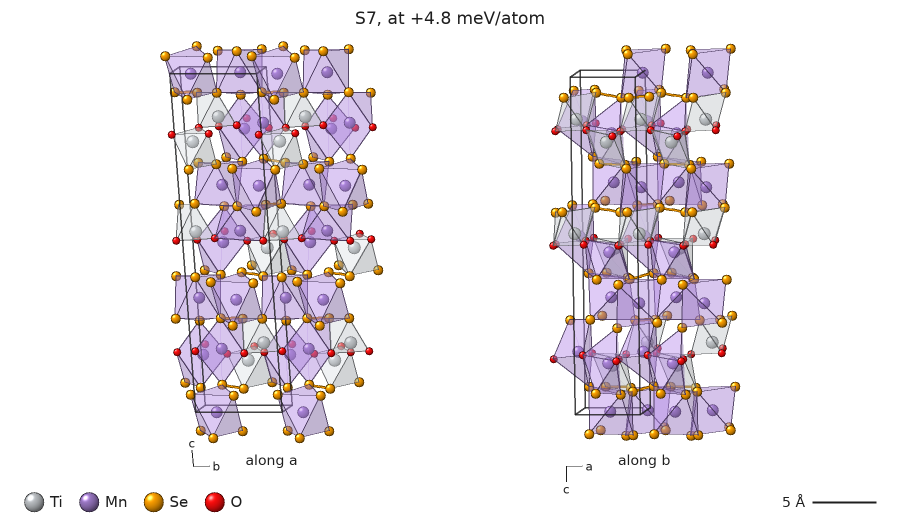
S7, at +4.8 meV/atom, seen along a (left) and along b (right), with its conventional cell outlined. Polyhedra are drawn round Ti and Mn.

S8, with 54 atoms in the cell that was calculated:
P1; a 5.162, b 6.964, c 27.111, α 86.3, β 89.9, γ 89.7
Ti 0.501 0.453 0.137
Ti 0.002 0.195 0.199
Ti 0.496 0.633 0.473
Ti 0.995 0.860 0.533
Ti 0.503 0.784 0.804
Ti 0.004 0.527 0.867
Mn 0.489 0.963 0.153
Mn 0.506 0.747 0.004
Mn 0.002 0.920 0.331
Mn 0.987 0.684 0.182
Mn 0.476 0.117 0.482
Mn 0.504 0.426 0.337
Mn 0.011 0.564 0.668
Mn 0.977 0.366 0.514
Mn 0.492 0.294 0.821
Mn 0.515 0.078 0.670
Mn 0.006 0.234 0.999
Mn 0.990 0.015 0.850
Se 0.690 0.159 0.276
Se 0.296 0.001 0.060
Se 0.335 0.956 0.257
Se 0.797 0.653 0.276
Se 0.651 0.212 0.068
Se 0.193 0.495 0.059
Se 0.145 0.431 0.269
Se 0.832 0.692 0.079
Se 0.696 0.811 0.613
Se 0.188 0.631 0.394
Se 0.337 0.611 0.597
Se 0.819 0.310 0.608
Se 0.633 0.892 0.398
Se 0.294 0.126 0.390
Se 0.177 0.095 0.598
Se 0.824 0.424 0.413
Se 0.694 0.485 0.945
Se 0.304 0.328 0.728
Se 0.336 0.288 0.925
Se 0.796 0.980 0.944
Se 0.655 0.542 0.736
Se 0.198 0.829 0.726
Se 0.152 0.767 0.935
Se 0.835 0.024 0.746
O 0.873 0.977 0.177
O 0.371 0.672 0.159
O 0.320 0.240 0.164
O 0.820 0.408 0.172
O 0.814 0.652 0.508
O 0.361 0.401 0.492
O 0.848 0.076 0.507
O 0.312 0.844 0.496
O 0.876 0.308 0.845
O 0.374 0.003 0.827
O 0.321 0.572 0.831
O 0.821 0.739 0.839
Ti has 5 Se/O at 1.79–2.72 Å (uncounted ones from 2.80); Mn has 5 or 6 Se/O at 2.05–3.03 Å; Se–Se contacts of 2.38–2.41 Å.
Volume 18.01 Å³/atom. Energy +6.3 meV/atom.
By those neighbours, the Ti polyhedra share corners with one another and form chains; the Mn polyhedra share corners with one another and form a three-dimensional network. All the bonds between cations and anions together form a three-dimensional network.

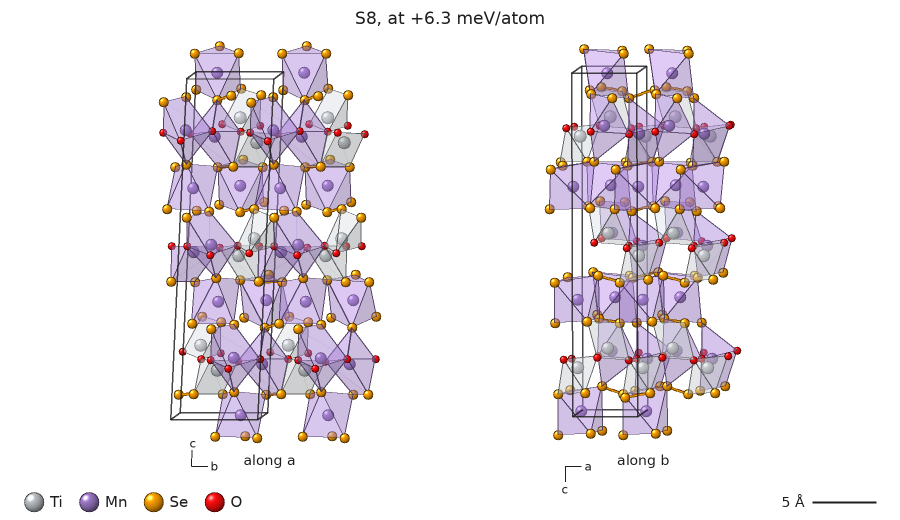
S8, at +6.3 meV/atom, seen along a (left) and along b (right), with its conventional cell outlined. Polyhedra are drawn round Ti and Mn.

S9, with 36 atoms in the cell that was calculated:
P-1; a 5.309, b 10.347, c 13.210, α 107.4, β 94.4, γ 94.2
Ti 2i 0.139 0.249 0.206
Ti 2i 0.344 0.730 0.710
Mn 2i 0.225 0.538 0.903
Mn 2i 0.492 0.924 0.110
Mn 2i 0.057 0.144 0.447
Mn 2i 0.643 0.423 0.608
Se 2i 0.851 0.064 0.046
Se 2i 0.013 0.124 0.643
Se 2i 0.663 0.703 0.969
Se 2i 0.443 0.135 0.707
Se 2i 0.112 0.470 0.570
Se 2i 0.029 0.678 0.080
Se 2i 0.559 0.200 0.456
Se 2i 0.456 0.627 0.218
O 2i 0.145 0.656 0.805
O 2i 0.563 0.865 0.804
O 2i 0.972 0.188 0.303
O 2i 0.379 0.380 0.297
Ti has 5 or 6 Se/O at 1.83–2.77 Å; Mn has 5 Se/O at 2.06–2.93 Å; Ti–Ti contacts of 2.85–2.86 Å; Se–Se contacts of 2.32–2.42 Å.
Volume 19.08 Å³/atom. Energy +6.9 meV/atom.
By those neighbours, the Ti polyhedra share edges with one another and form chains; the Mn polyhedra share corners and edges with one another and form a three-dimensional network. All the bonds between cations and anions together form a three-dimensional network.

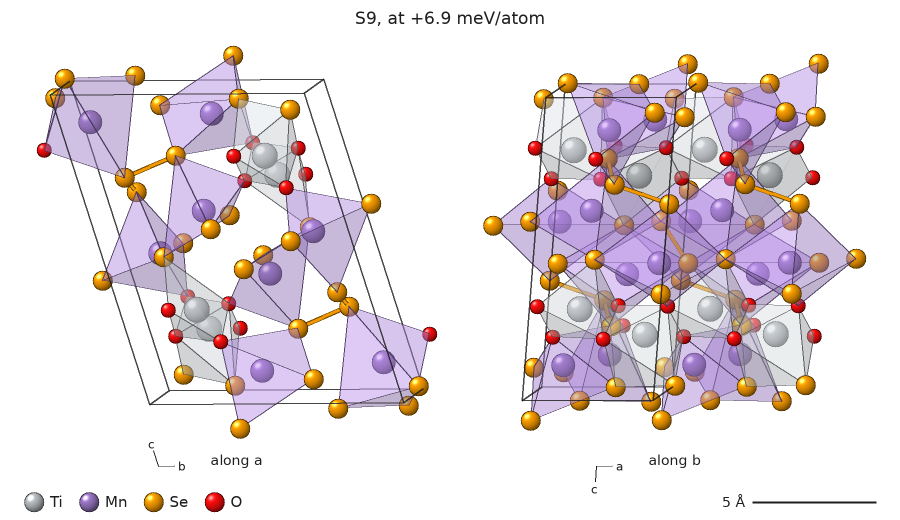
S9, at +6.9 meV/atom, seen along a (left) and along b (right), with its conventional cell outlined. Polyhedra are drawn round Ti and Mn.

S10, with 36 atoms in the cell that was calculated:
P1; a 6.883, b 9.731, c 10.674, α 80.5, β 88.5, γ 76.2
Ti 0.497 0.544 0.135
Ti 0.627 0.587 0.375
Ti 0.501 0.551 0.637
Ti 0.633 0.592 0.879
Mn 0.695 0.865 0.031
Mn 0.114 0.704 0.345
Mn 0.012 0.374 0.226
Mn 0.426 0.274 0.478
Mn 0.690 0.867 0.528
Mn 0.126 0.762 0.801
Mn 0.027 0.427 0.696
Mn 0.439 0.270 0.978
Se 0.105 0.661 0.042
Se 0.817 0.113 0.002
Se 0.753 0.822 0.281
Se 0.391 0.301 0.226
Se 0.902 0.129 0.293
Se 0.317 0.023 0.029
Se 0.233 0.974 0.329
Se 0.028 0.454 0.442
Se 0.096 0.678 0.593
Se 0.804 0.113 0.505
Se 0.752 0.835 0.785
Se 0.395 0.309 0.729
Se 0.919 0.155 0.792
Se 0.308 0.022 0.528
Se 0.250 0.999 0.820
Se 0.023 0.461 0.975
O 0.579 0.688 0.024
O 0.538 0.453 0.490
O 0.724 0.484 0.234
O 0.394 0.645 0.275
O 0.582 0.689 0.520
O 0.550 0.449 0.987
O 0.732 0.494 0.736
O 0.407 0.658 0.779
Ti has 5 or 6 Se/O at 1.83–2.79 Å (uncounted ones from 2.81); Mn has 5 or 6 Se/O at 1.99–3.03 Å (uncounted ones from 3.05); Ti–Ti contacts of 2.86–2.90 Å; Se–Se contacts of 2.34–2.42 Å.
Volume 19.02 Å³/atom. Energy +7.5 meV/atom.
By those neighbours, the Ti polyhedra share edges with one another and form chains; the Mn polyhedra share corners and edges with one another and form sheets. All the bonds between cations and anions together form a three-dimensional network.

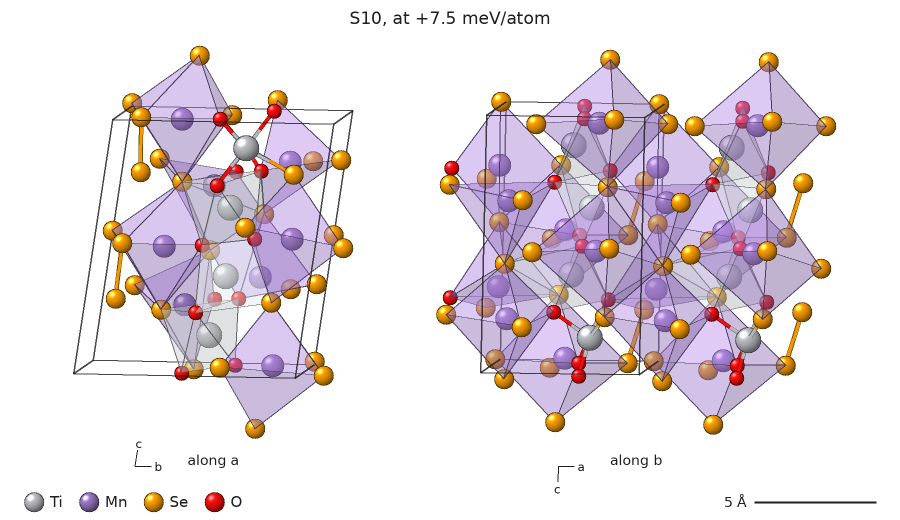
S10, at +7.5 meV/atom, seen along a (left) and along b (right), with its conventional cell outlined. Polyhedra are drawn round Ti and Mn where four to nine neighbours enclose it.

S11, with 18 atoms in the cell that was calculated:
P1; a 5.322, b 6.928, c 9.827, α 77.0, β 82.0, γ 90.0
Ti 0.274 0.508 0.534
Ti 0.760 0.626 0.585
Mn 0.062 0.692 0.858
Mn 0.628 0.128 0.747
Mn 0.464 0.020 0.378
Mn 0.966 0.451 0.257
Se 0.101 0.117 0.644
Se 0.022 0.824 0.100
Se 0.569 0.756 0.813
Se 0.464 0.394 0.302
Se 0.595 0.907 0.132
Se 0.053 0.320 0.015
Se 0.636 0.244 0.988
Se 0.962 0.011 0.452
O 0.051 0.577 0.680
O 0.979 0.553 0.440
O 0.483 0.732 0.482
O 0.549 0.401 0.641
Ti has 5 or 6 Se/O at 1.84–2.78 Å (uncounted ones from 2.83); Mn has 4 or 5 Se/O at 2.02–2.84 Å; Ti–Ti contacts of 2.86 Å; Se–Se contacts of 2.34–2.44 Å.
Volume 19.41 Å³/atom. Energy +7.7 meV/atom.
By those neighbours, the Ti polyhedra share edges with one another and form chains; the Mn polyhedra share corners and edges with one another and form chains. All the bonds between cations and anions together form a three-dimensional network.

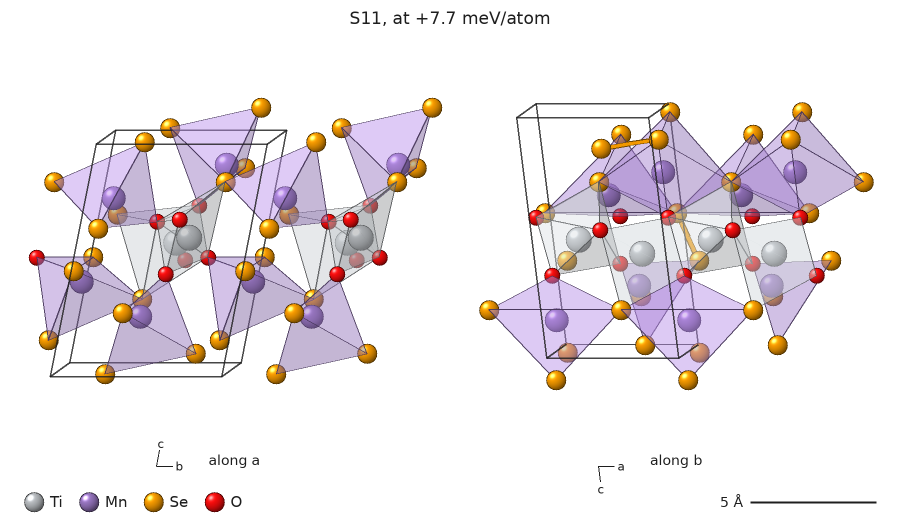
S11, at +7.7 meV/atom, seen along a (left) and along b (right), with its conventional cell outlined. Polyhedra are drawn round Ti and Mn.

S12, with 36 atoms in the cell that was calculated:
P21/c; a 8.893, b 14.354, c 5.393, α 90.0, β 92.7, γ 90.0
Ti 4e 0.942 0.287 0.767
Mn 4e 0.807 0.594 0.825
Mn 4e 0.680 0.398 0.345
Se 4e 0.622 0.919 0.756
Se 4e 0.422 0.318 0.404
Se 4e 0.890 0.559 0.360
Se 4e 0.732 0.419 0.860
O 4e 0.165 0.703 0.566
O 4e 0.056 0.296 0.076
Ti has 6 Se/O at 1.81–2.78 Å; Mn has 6 Se/O at 2.04–2.99 Å; Ti–Ti contacts of 2.89 Å; Se–Se contacts of 2.38–2.44 Å.
Volume 19.10 Å³/atom. Energy +8.3 meV/atom.
By those neighbours, the Ti polyhedra share edges with one another and form chains; the Mn polyhedra share corners, edges and faces with one another and form chains. All the bonds between cations and anions together form a three-dimensional network.

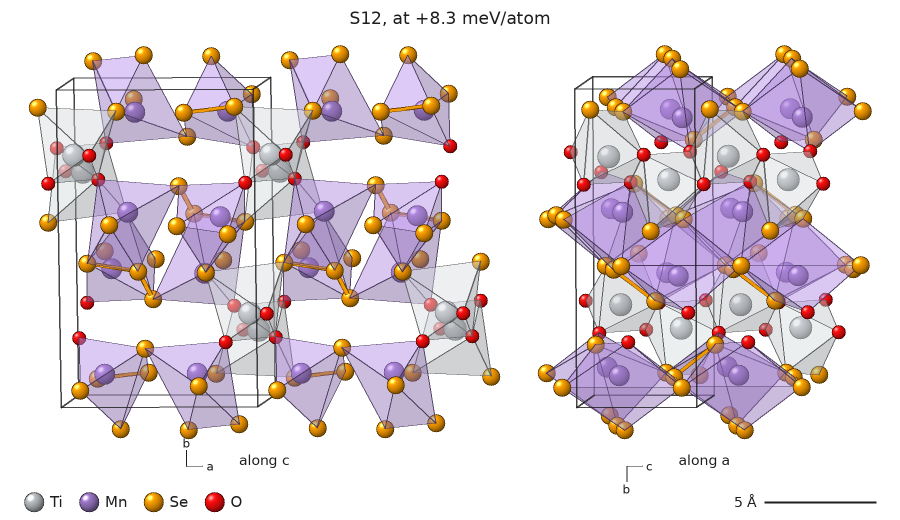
S12, at +8.3 meV/atom, seen along c (left) and along a (right), with its conventional cell outlined. Polyhedra are drawn round Ti and Mn.

S13, with 54 atoms in the cell that was calculated:
P1; a 5.188, b 6.946, c 27.098, α 93.2, β 90.2, γ 90.7
Ti 0.490 0.453 0.865
Ti 0.987 0.198 0.803
Ti 0.491 0.099 0.527
Ti 0.991 0.852 0.469
Ti 0.494 0.760 0.193
Ti 0.994 0.512 0.135
Mn 0.499 0.965 0.849
Mn 0.488 0.743 0.998
Mn 0.983 0.920 0.672
Mn 0.002 0.687 0.821
Mn 0.484 0.614 0.529
Mn 0.480 0.442 0.665
Mn 0.987 0.580 0.338
Mn 0.996 0.351 0.487
Mn 0.486 0.274 0.196
Mn 0.483 0.103 0.332
Mn 0.988 0.231 0.003
Mn 0.998 0.010 0.152
Se 0.296 0.164 0.726
Se 0.695 0.999 0.942
Se 0.650 0.961 0.745
Se 0.190 0.659 0.727
Se 0.342 0.211 0.934
Se 0.799 0.494 0.943
Se 0.844 0.434 0.733
Se 0.161 0.691 0.924
Se 0.306 0.821 0.393
Se 0.797 0.636 0.608
Se 0.662 0.618 0.411
Se 0.193 0.318 0.394
Se 0.336 0.911 0.603
Se 0.693 0.134 0.614
Se 0.849 0.089 0.398
Se 0.131 0.406 0.595
Se 0.309 0.477 0.059
Se 0.801 0.296 0.274
Se 0.667 0.278 0.077
Se 0.199 0.975 0.059
Se 0.339 0.571 0.269
Se 0.696 0.795 0.280
Se 0.848 0.755 0.066
Se 0.136 0.066 0.261
O 0.116 0.980 0.826
O 0.619 0.674 0.843
O 0.670 0.243 0.838
O 0.170 0.410 0.831
O 0.126 0.642 0.494
O 0.616 0.330 0.510
O 0.160 0.074 0.497
O 0.668 0.890 0.504
O 0.129 0.302 0.159
O 0.619 0.991 0.176
O 0.671 0.551 0.170
O 0.165 0.734 0.163
Ti has 5 or 6 Se/O at 1.79–2.77 Å (uncounted ones from 2.81); Mn has 6 Se/O at 2.07–3.05 Å; Se–Se contacts of 2.38–2.41 Å.
Volume 18.05 Å³/atom. Energy +8.3 meV/atom.
By those neighbours, the Ti polyhedra share corners with one another and form chains; the Mn polyhedra share corners and edges with one another and form a three-dimensional network. All the bonds between cations and anions together form a three-dimensional network.

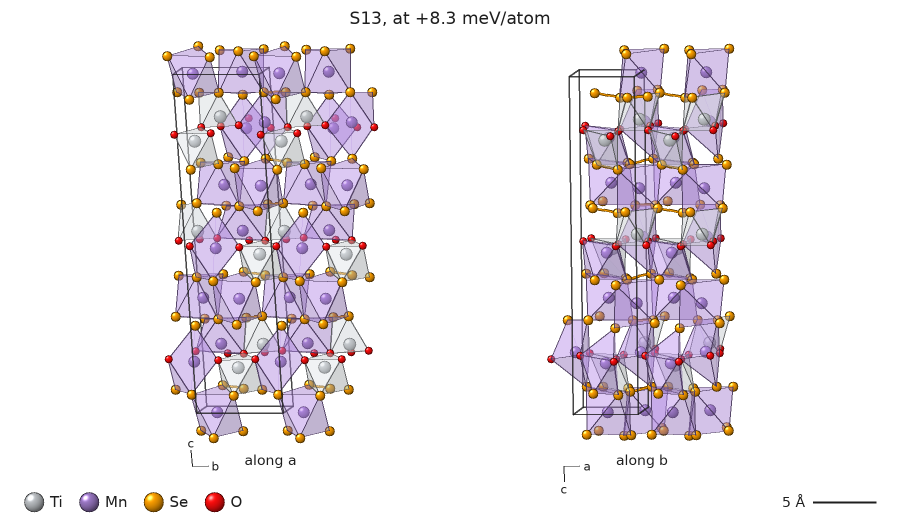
S13, at +8.3 meV/atom, seen along a (left) and along b (right), with its conventional cell outlined. Polyhedra are drawn round Ti and Mn.

S14, with 36 atoms in the cell that was calculated:
P21/c; a 5.358, b 10.568, c 12.269, α 90.0, β 105.0, γ 90.0
Ti 4e 0.260 0.451 0.013
Mn 4e 0.529 0.900 0.750
Mn 4e 0.005 0.148 0.739
Se 4e 0.178 0.207 0.960
Se 4e 0.788 0.359 0.495
Se 4e 0.502 0.154 0.727
Se 4e 0.939 0.398 0.691
O 4e 0.500 0.424 0.921
O 4e 0.019 0.544 0.909
Ti has 5 Se/O at 1.84–2.67 Å; Mn has 5 or 6 Se/O at 2.08–2.78 Å; Ti–Ti contacts of 2.87–2.91 Å; Se–Se contacts of 2.34–2.38 Å.
Volume 18.64 Å³/atom. Energy +8.8 meV/atom.
By those neighbours, the Ti polyhedra share edges with one another and form chains; the Mn polyhedra share corners and edges with one another and form sheets. All the bonds between cations and anions together form isolated groups and a three-dimensional network.

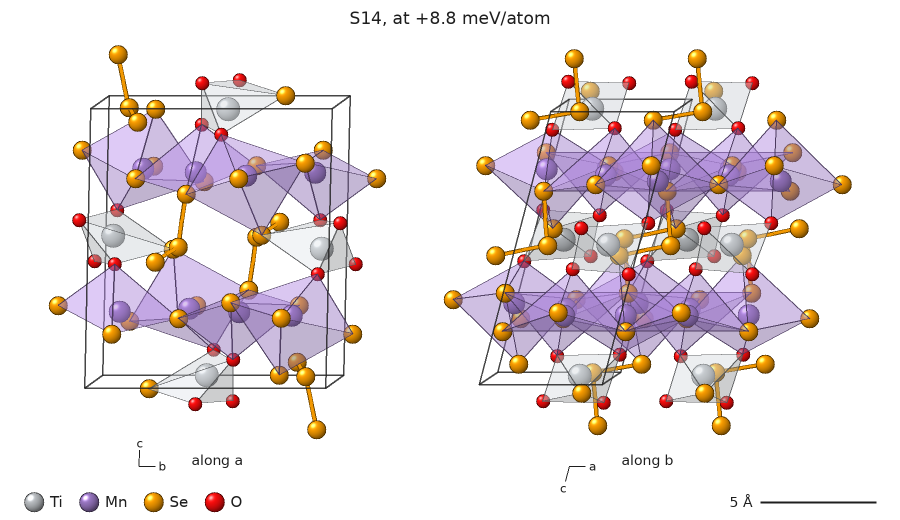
S14, at +8.8 meV/atom, seen along a (left) and along b (right), with its conventional cell outlined. Polyhedra are drawn round Ti and Mn.

S15, with 18 atoms in the cell that was calculated:
P1; a 3.738, b 7.405, c 12.354, α 77.8, β 90.0, γ 89.9
Ti 0.240 0.357 0.036
Ti 0.740 0.687 0.954
Mn 0.740 0.848 0.195
Mn 0.740 0.121 0.895
Mn 0.739 0.323 0.282
Mn 0.246 0.674 0.712
Se 0.748 0.887 0.765
Se 0.751 0.693 0.418
Se 0.736 0.419 0.727
Se 0.241 0.574 0.231
Se 0.313 0.295 0.592
Se 0.255 0.846 0.492
Se 0.239 0.106 0.214
Se 0.763 0.166 0.491
O 0.241 0.614 0.943
O 0.739 0.865 0.026
O 0.740 0.418 0.041
O 0.239 0.204 0.946
Ti has 5 Se/O at 1.74–2.56 Å; Mn has 5 or 6 Se/O at 2.07–2.74 Å (uncounted ones from 2.79); Se–Se contacts of 2.41–2.68 Å.
Volume 18.57 Å³/atom. Energy +9.5 meV/atom.
By those neighbours, the Ti polyhedra share corners and edges with one another and form chains; the Mn polyhedra share corners and edges with one another and form sheets. All the bonds between cations and anions together form isolated groups and sheets.

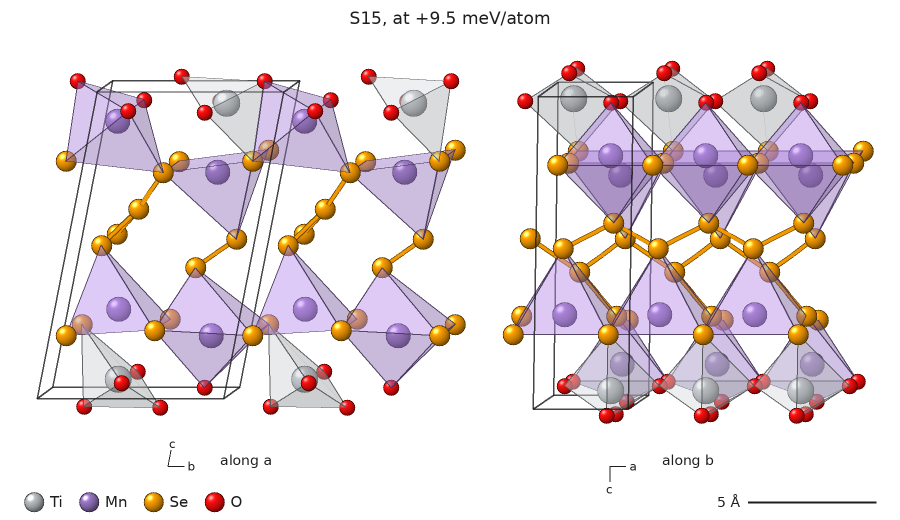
S15, at +9.5 meV/atom, seen along a (left) and along b (right), with its conventional cell outlined. Polyhedra are drawn round Ti and Mn.

S16, with 18 atoms in the cell that was calculated:
P-1; a 5.156, b 6.913, c 9.587, α 78.0, β 89.1, γ 88.3
Ti 2i 0.583 0.824 0.601
Mn 1d 0.500 0.000 0.000
Mn 1c 0.000 0.500 0.000
Mn 2i 0.095 0.687 0.398
Se 2i 0.311 0.676 0.153
Se 2i 0.663 0.457 0.226
Se 2i 0.175 0.173 0.157
Se 2i 0.809 0.975 0.225
O 2i 0.201 0.352 0.453
O 2i 0.674 0.102 0.539
Ti has 5 Se/O at 1.78–2.65 Å; Mn has 5 or 6 Se/O at 2.06–2.73 Å; Ti–Ti contacts of 2.89 Å; Se–Se contacts of 2.35–2.36 Å.
Volume 18.55 Å³/atom. Energy +10.1 meV/atom.
By those neighbours, the Ti polyhedra share edges with one another and form isolated groups; the Mn polyhedra share corners and edges with one another and form a three-dimensional network. All the bonds between cations and anions together form a three-dimensional network.

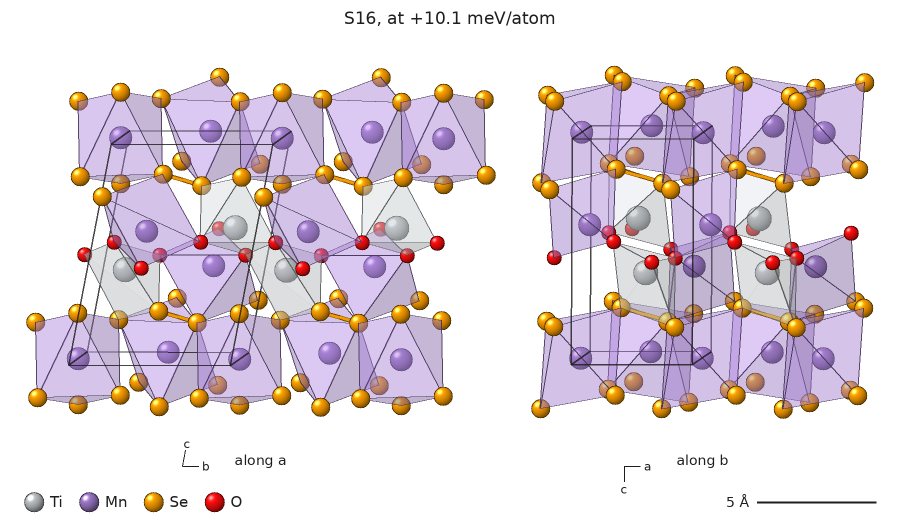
S16, at +10.1 meV/atom, seen along a (left) and along b (right), with its conventional cell outlined. Polyhedra are drawn round Ti and Mn.

S17, with 18 atoms in the cell that was calculated:
P1; a 5.198, b 6.927, c 9.220, α 78.4, β 89.5, γ 89.0
Ti 0.544 0.620 0.612
Ti 0.045 0.432 0.438
Mn 0.550 0.139 0.558
Mn 0.540 0.757 0.003
Mn 0.036 0.228 0.023
Mn 0.038 0.919 0.431
Se 0.247 0.484 0.179
Se 0.746 0.076 0.836
Se 0.688 0.193 0.234
Se 0.354 0.976 0.196
Se 0.404 0.311 0.824
Se 0.860 0.573 0.840
Se 0.891 0.698 0.210
Se 0.214 0.794 0.786
O 0.171 0.182 0.490
O 0.680 0.854 0.538
O 0.714 0.426 0.527
O 0.222 0.616 0.509
Ti has 5 or 6 Se/O at 1.78–2.77 Å; Mn has 6 Se/O at 2.07–3.02 Å; Se–Se contacts of 2.38–2.41 Å.
Volume 18.07 Å³/atom. Energy +11.4 meV/atom.
By those neighbours, the Ti polyhedra share corners with one another and form chains; the Mn polyhedra share corners and edges with one another and form a three-dimensional network. All the bonds between cations and anions together form a three-dimensional network.

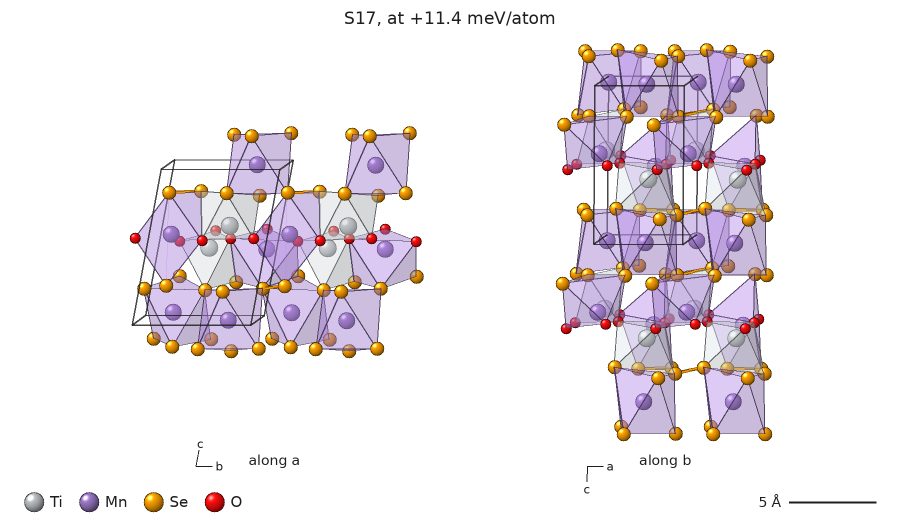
S17, at +11.4 meV/atom, seen along a (left) and along b (right), with its conventional cell outlined. Polyhedra are drawn round Ti and Mn.

S18, with 36 atoms in the cell that was calculated:
P-1; a 6.889, b 9.877, c 10.681, α 76.8, β 86.2, γ 74.9
Ti 2i 0.436 0.474 0.132
Ti 2i 0.563 0.521 0.366
Mn 2i 0.617 0.795 0.015
Mn 2i 0.037 0.636 0.321
Mn 2i 0.953 0.307 0.219
Mn 2i 0.383 0.205 0.486
Se 2i 0.033 0.599 0.033
Se 2i 0.756 0.031 0.965
Se 2i 0.673 0.760 0.264
Se 2i 0.331 0.230 0.233
Se 2i 0.827 0.069 0.246
Se 2i 0.161 0.908 0.255
Se 2i 0.962 0.386 0.430
Se 2i 0.755 0.028 0.469
O 2i 0.502 0.622 0.011
O 2i 0.487 0.380 0.492
O 2i 0.664 0.418 0.228
O 2i 0.329 0.572 0.268
Ti has 5 or 6 Se/O at 1.83–2.78 Å; Mn has 5 or 6 Se/O at 2.02–3.00 Å; Ti–Ti contacts of 2.87–2.90 Å; Se–Se contacts of 2.36–2.43 Å.
Volume 18.98 Å³/atom. Energy +11.5 meV/atom.
By those neighbours, the Ti polyhedra share edges with one another and form chains; the Mn polyhedra share corners and edges with one another and form sheets. All the bonds between cations and anions together form a three-dimensional network.

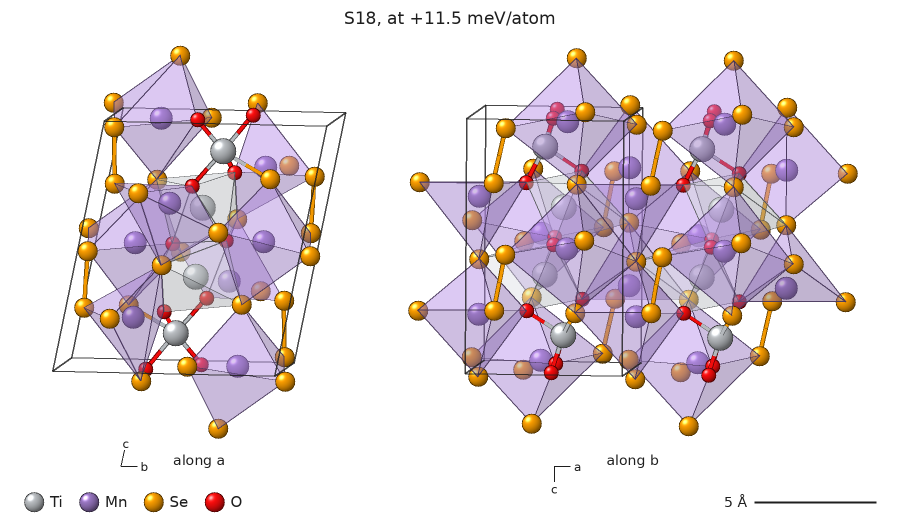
S18, at +11.5 meV/atom, seen along a (left) and along b (right), with its conventional cell outlined. Polyhedra are drawn round Ti and Mn where four to nine neighbours enclose it.

S19, with 36 atoms in the cell that was calculated:
P-1; a 8.608, b 8.715, c 10.705, α 66.6, β 68.1, γ 72.7
Ti 2i 0.261 0.702 0.401
Ti 2i 0.675 0.736 0.401
Mn 2i 0.260 0.859 0.603
Mn 1c 0.000 0.500 0.000
Mn 1e 0.500 0.500 0.000
Mn 2i 0.162 0.236 0.385
Mn 1d 0.500 0.000 0.000
Mn 1a 0.000 0.000 0.000
Se 2i 0.169 0.497 0.163
Se 2i 0.049 0.733 0.245
Se 2i 0.489 0.678 0.150
Se 2i 0.009 0.832 0.842
Se 2i 0.245 0.047 0.224
Se 2i 0.260 0.433 0.781
Se 2i 0.681 0.986 0.152
Se 2i 0.565 0.236 0.216
O 2i 0.272 0.469 0.469
O 2i 0.093 0.780 0.529
O 2i 0.438 0.757 0.440
O 2i 0.724 0.883 0.457
Ti has 5 Se/O at 1.77–2.79 Å (uncounted ones from 2.85); Mn has 4 to 6 Se/O at 2.03–2.81 Å; Se–Se contacts of 2.35–2.36 Å.
Volume 18.70 Å³/atom. Energy +11.7 meV/atom.
By those neighbours, the Ti polyhedra share corners with one another and form isolated groups; the Mn polyhedra share corners with one another and form a three-dimensional network. All the bonds between cations and anions together form a three-dimensional network.

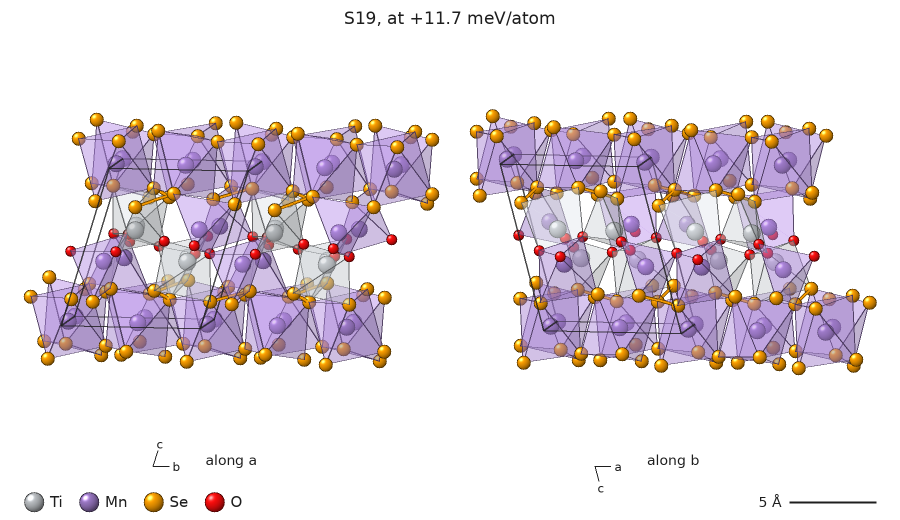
S19, at +11.7 meV/atom, seen along a (left) and along b (right), with its conventional cell outlined. Polyhedra are drawn round Ti and Mn.

S20, with 36 atoms in the cell that was calculated:
P1; a 5.316, b 9.854, c 13.849, α 76.9, β 89.0, γ 81.0
Ti 0.743 0.527 0.023
Ti 0.248 0.473 0.462
Ti 0.730 0.527 0.520
Ti 0.261 0.475 0.965
Mn 0.936 0.196 0.439
Mn 0.442 0.320 0.221
Mn 0.613 0.689 0.273
Mn 0.055 0.801 0.051
Mn 0.967 0.202 0.932
Mn 0.431 0.318 0.717
Mn 0.561 0.686 0.769
Mn 0.021 0.797 0.554
Se 0.938 0.392 0.215
Se 0.031 0.956 0.369
Se 0.437 0.239 0.408
Se 0.556 0.756 0.088
Se 0.616 0.929 0.331
Se 0.571 0.074 0.163
Se 0.998 0.040 0.118
Se 0.087 0.580 0.267
Se 0.936 0.404 0.716
Se 0.064 0.961 0.866
Se 0.461 0.247 0.904
Se 0.528 0.755 0.582
Se 0.504 0.928 0.829
Se 0.496 0.073 0.659
Se 0.938 0.037 0.624
Se 0.055 0.599 0.769
O 0.956 0.379 0.488
O 0.033 0.622 0.999
O 0.525 0.579 0.407
O 0.466 0.424 0.077
O 0.967 0.382 0.986
O 0.020 0.621 0.495
O 0.531 0.581 0.911
O 0.458 0.424 0.575
Ti has 5 or 6 Se/O at 1.84–2.77 Å (uncounted ones from 2.83); Mn has 4 to 6 Se/O at 2.02–3.15 Å (uncounted ones from 3.12); Ti–Ti contacts of 2.85–2.86 Å; Se–Se contacts of 2.34–2.46 Å.
Volume 19.38 Å³/atom. Energy +12.5 meV/atom.
By those neighbours, the Ti polyhedra share edges with one another and form chains; the Mn polyhedra share corners and edges with one another and form chains. All the bonds between cations and anions together form a three-dimensional network.

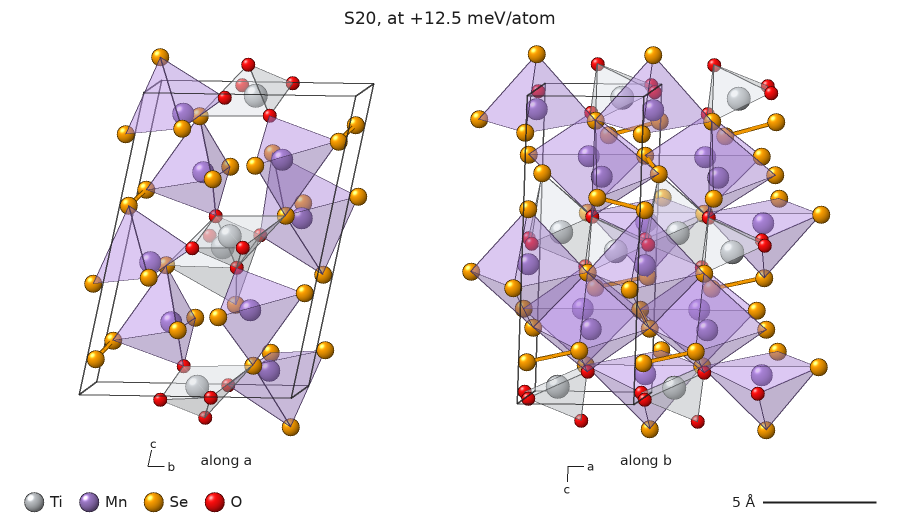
S20, at +12.5 meV/atom, seen along a (left) and along b (right), with its conventional cell outlined. Polyhedra are drawn round Ti and Mn.

S21, with 36 atoms in the cell that was calculated:
P1; a 5.296, b 9.828, c 13.903, α 103.1, β 91.3, γ 96.3
Ti 0.261 0.527 0.979
Ti 0.765 0.478 0.539
Ti 0.273 0.527 0.480
Ti 0.753 0.476 0.039
Mn 0.089 0.201 0.567
Mn 0.604 0.317 0.787
Mn 0.421 0.688 0.732
Mn 0.941 0.801 0.950
Mn 0.052 0.198 0.064
Mn 0.564 0.317 0.284
Mn 0.408 0.687 0.231
Mn 0.980 0.806 0.452
Se 0.086 0.408 0.788
Se 0.052 0.965 0.638
Se 0.590 0.248 0.599
Se 0.438 0.756 0.919
Se 0.477 0.930 0.674
Se 0.543 0.074 0.844
Se 0.969 0.038 0.879
Se 0.939 0.598 0.732
Se 0.064 0.396 0.289
Se 0.986 0.962 0.134
Se 0.560 0.246 0.097
Se 0.465 0.754 0.417
Se 0.404 0.931 0.174
Se 0.437 0.074 0.343
Se 0.008 0.044 0.382
Se 0.934 0.589 0.232
O 0.062 0.383 0.517
O 0.966 0.623 0.006
O 0.483 0.583 0.592
O 0.543 0.423 0.926
O 0.047 0.381 0.013
O 0.979 0.623 0.504
O 0.473 0.582 0.092
O 0.552 0.423 0.428
Ti has 5 or 6 Se/O at 1.84–2.77 Å (uncounted ones from 2.82); Mn has 4 or 5 Se/O at 2.03–2.97 Å (uncounted ones from 3.04); Ti–Ti contacts of 2.85–2.86 Å; Se–Se contacts of 2.34–2.47 Å.
Volume 19.44 Å³/atom. Energy +13.1 meV/atom.

S22, with 36 atoms in the cell that was calculated:
P1; a 5.361, b 6.887, c 19.011, α 99.1, β 94.1, γ 90.4
Ti 0.205 0.267 0.731
Ti 0.695 0.118 0.709
Ti 0.358 0.720 0.229
Ti 0.851 0.570 0.209
Mn 0.059 0.917 0.567
Mn 0.548 0.552 0.631
Mn 0.321 0.894 0.832
Mn 0.876 0.499 0.860
Mn 0.190 0.336 0.076
Mn 0.722 0.049 0.162
Mn 0.450 0.308 0.312
Mn 0.003 0.957 0.364
Se 0.041 0.581 0.668
Se 0.113 0.171 0.933
Se 0.554 0.886 0.592
Se 0.379 0.539 0.854
Se 0.735 0.006 0.932
Se 0.020 0.211 0.492
Se 0.838 0.712 0.990
Se 0.878 0.782 0.768
Se 0.195 0.000 0.137
Se 0.999 0.663 0.446
Se 0.682 0.330 0.088
Se 0.502 0.970 0.346
Se 0.415 0.572 0.432
Se 0.252 0.776 0.027
Se 0.441 0.311 0.505
Se 0.972 0.253 0.271
O 0.018 0.108 0.662
O 0.912 0.271 0.781
O 0.420 0.078 0.765
O 0.508 0.317 0.683
O 0.147 0.555 0.159
O 0.044 0.739 0.276
O 0.540 0.526 0.258
O 0.646 0.770 0.180
Ti has 5 or 6 Se/O at 1.80–2.76 Å (uncounted ones from 2.85); Mn has 5 or 6 Se/O at 2.02–2.97 Å (uncounted ones from 3.07); Ti–Ti contacts of 2.86–2.89 Å; Se–Se contacts of 2.30–2.50 Å.
Volume 19.20 Å³/atom. Energy +13.3 meV/atom.

S23, with 36 atoms in the cell that was calculated:
P1; a 5.286, b 10.458, c 13.198, α 108.3, β 92.2, γ 96.4
Ti 0.129 0.266 0.215
Ti 0.857 0.771 0.799
Ti 0.344 0.751 0.714
Ti 0.641 0.289 0.298
Mn 0.213 0.554 0.899
Mn 0.459 0.941 0.116
Mn 0.554 0.100 0.895
Mn 0.789 0.487 0.114
Mn 0.008 0.169 0.460
Mn 0.630 0.445 0.614
Mn 0.352 0.595 0.398
Mn 0.946 0.877 0.560
Se 0.851 0.079 0.054
Se 0.986 0.143 0.661
Se 0.647 0.727 0.973
Se 0.363 0.311 0.041
Se 0.555 0.158 0.711
Se 0.540 0.882 0.299
Se 0.973 0.903 0.361
Se 0.153 0.961 0.955
Se 0.102 0.490 0.571
Se 0.009 0.703 0.077
Se 0.520 0.220 0.464
Se 0.441 0.822 0.548
Se 0.438 0.644 0.222
Se 0.591 0.398 0.793
Se 0.007 0.344 0.941
Se 0.876 0.551 0.438
O 0.133 0.675 0.808
O 0.857 0.362 0.204
O 0.567 0.886 0.809
O 0.422 0.151 0.204
O 0.951 0.209 0.312
O 0.031 0.831 0.702
O 0.374 0.398 0.305
O 0.609 0.641 0.706
Ti has 5 or 6 Se/O at 1.82–2.79 Å (uncounted ones from 2.89); Mn has 5 or 6 Se/O at 2.05–3.19 Å (uncounted ones from 3.10); Ti–Ti contacts of 2.84–2.85 Å; Se–Se contacts of 2.32–2.41 Å.
Volume 19.06 Å³/atom. Energy +14.1 meV/atom.

S24, with 18 atoms in the cell that was calculated:
P1; a 3.685, b 7.132, c 14.181, α 82.0, β 86.5, γ 90.0
Ti 0.045 0.368 0.569
Ti 0.565 0.090 0.482
Mn 0.934 0.023 0.893
Mn 0.578 0.676 0.430
Mn 0.517 0.774 0.687
Mn 0.108 0.260 0.309
Se 0.427 0.862 0.112
Se 0.427 0.274 0.920
Se 0.614 0.496 0.283
Se 0.011 0.522 0.719
Se 0.419 0.775 0.962
Se 0.444 0.204 0.083
Se 0.010 0.008 0.716
Se 0.610 0.003 0.314
O 0.069 0.174 0.468
O 0.551 0.860 0.540
O 0.546 0.294 0.566
O 0.065 0.572 0.485
Ti has 5 Se/O at 1.72–2.55 Å; Mn has 5 Se/O at 2.09–2.66 Å; Se–Se contacts of 2.29–2.42 Å.
Volume 20.46 Å³/atom. Energy +14.2 meV/atom.

S25, with 36 atoms in the cell that was calculated:
P-1; a 5.306, b 10.385, c 13.292, α 107.8, β 93.3, γ 90.5
Ti 2i 0.690 0.748 0.708
Ti 2i 0.795 0.221 0.207
Mn 2i 0.718 0.046 0.404
Mn 2i 0.069 0.442 0.622
Mn 2i 0.583 0.638 0.944
Mn 2i 0.139 0.921 0.110
Se 2i 0.451 0.501 0.413
Se 2i 0.535 0.630 0.140
Se 2i 0.133 0.215 0.472
Se 2i 0.959 0.635 0.206
Se 2i 0.602 0.969 0.071
Se 2i 0.491 0.173 0.579
Se 2i 0.085 0.704 0.956
Se 2i 0.946 0.130 0.717
O 2i 0.603 0.162 0.309
O 2i 0.981 0.357 0.299
O 2i 0.530 0.695 0.808
O 2i 0.912 0.884 0.794
Ti has 5 or 6 Se/O at 1.80–2.75 Å (uncounted ones from 2.83); Mn has 5 Se/O at 2.06–2.94 Å; Ti–Ti contacts of 2.86–2.87 Å; Se–Se contacts of 2.34–2.43 Å.
Volume 19.33 Å³/atom. Energy +14.3 meV/atom.

S26, with 18 atoms in the cell that was calculated:
P21/m; a 7.509, b 3.705, c 12.442, α 90.0, β 102.2, γ 90.0
Ti 2e 0.665 0.750 0.033
Mn 2e 0.151 0.250 0.208
Mn 2e 0.671 0.250 0.270
Se 2e 0.103 0.250 0.781
Se 2e 0.305 0.250 0.426
Se 2e 0.574 0.250 0.730
Se 2e 0.165 0.750 0.511
O 2e 0.408 0.750 0.941
O 2e 0.194 0.250 0.054
Ti has 5 Se/O at 1.67–2.58 Å; Mn has 5 or 6 Se/O at 2.01–2.76 Å (uncounted ones from 2.56); Se–Se contacts of 2.48 Å.
Volume 18.80 Å³/atom. Energy +14.4 meV/atom.

S27, with 18 atoms in the cell that was calculated:
P21; a 5.289, b 5.258, c 12.589, α 90.0, β 98.1, γ 90.0
Ti 2a 0.250 0.532 0.000
Mn 2a 0.798 0.532 0.145
Mn 2a 0.301 0.034 0.148
Se 2a 0.659 0.625 0.593
Se 2a 0.268 0.805 0.536
Se 2a 0.820 0.031 0.208
Se 2a 0.317 0.538 0.207
O 2a 0.427 0.857 0.000
O 2a 0.926 0.710 0.999
Ti has 6 Se/O at 1.93–2.59 Å; Mn has 6 Se/O at 2.23–2.76 Å; Se–Se contacts of 2.29–2.41 Å.
Volume 19.26 Å³/atom. Energy +14.4 meV/atom.

S28, with 36 atoms in the cell that was calculated:
P1; a 8.631, b 8.668, c 10.688, α 67.8, β 67.0, γ 73.0
Ti 0.082 0.631 0.394
Ti 0.641 0.680 0.589
Ti 0.134 0.040 0.395
Ti 0.541 0.104 0.398
Mn 0.228 0.624 0.606
Mn 0.371 0.884 0.988
Mn 0.376 0.387 0.989
Mn 0.697 0.119 0.609
Mn 0.871 0.380 0.000
Mn 0.882 0.882 0.988
Mn 0.131 0.207 0.600
Mn 0.606 0.507 0.384
Se 0.391 0.705 0.834
Se 0.366 0.064 0.137
Se 0.140 0.820 0.768
Se 0.196 0.382 0.847
Se 0.614 0.951 0.206
Se 0.047 0.871 0.151
Se 0.808 0.637 0.774
Se 0.427 0.621 0.212
Se 0.881 0.214 0.834
Se 0.868 0.552 0.159
Se 0.640 0.336 0.755
Se 0.700 0.883 0.845
Se 0.114 0.436 0.231
Se 0.544 0.363 0.153
Se 0.312 0.137 0.775
Se 0.929 0.110 0.234
O 0.493 0.622 0.537
O 0.137 0.810 0.435
O 0.309 0.101 0.437
O 0.160 0.463 0.522
O 0.962 0.117 0.524
O 0.586 0.258 0.451
O 0.851 0.632 0.463
O 0.612 0.917 0.530
Ti has 5 Se/O at 1.75–2.75 Å (uncounted ones from 2.83); Mn has 4 to 6 Se/O at 2.01–3.08 Å (uncounted ones from 2.58); Se–Se contacts of 2.35–2.38 Å.
Volume 18.66 Å³/atom. Energy +14.6 meV/atom.

The lowest state's formation energy from the elements is -1.379 eV per atom. It lies at +117.7 meV/atom against the lowest mixture of the competing phases that were tried. At 0 K in this potential, TiMn2Se4O2 is unstable against decomposition into MnSe, TiO2 and Se. In this potential, at 100, 200, 300, 450 and 600 K TiMn2Se4O2 is unstable, and would split into MnSe, Se and TiO2; at 750 and 900 K it is unstable, and would split into MnSe, TiO2 and Se8 gas.
